# The search for the structures of Cs3ReS3F

The nominal charges in Cs3ReS3F are Cs +1, Re +4, S -2 and F -1. A search relaxed 33285 starts, in cells of up to 64 atoms, and found 3333 distinct states, numbered from the lowest. These energies come from a learned interatomic potential, not from DFT, and are for static structures at zero pressure. They are in meV per atom above the lowest state. A structure is given by its space group, its conventional cell in Å and degrees, and one atom of each site, with its Wyckoff position and fractional coordinates. Wave vectors and meshes refer to the primitive cell that was calculated, which isn't always the one printed. An atom's neighbours are those within 1.2 times the distance of its nearest, with each distance scaled by the two atoms' covalent radii, and any within the sum of those radii.

## The course of the search

Of the states, 8 lie within 5 meV/atom of the lowest, 23 within 10, 217 within 25, 836 within 50 and 1924 within 100. After the first search, 3 more lineages each began from starts of their own, and then all were merged. Before the merger the first search ended at 0.0 meV/atom, and the others at +3.3, +3.3 and +3.3. No start reached the lowest state directly: it came from changing or reordering another, so a lower state may well exist. Within 50 meV/atom of it, starts reached 836 states, 540 of them only once and 85 twice. By the Chao1 estimate about 1692 more in that range were missed.

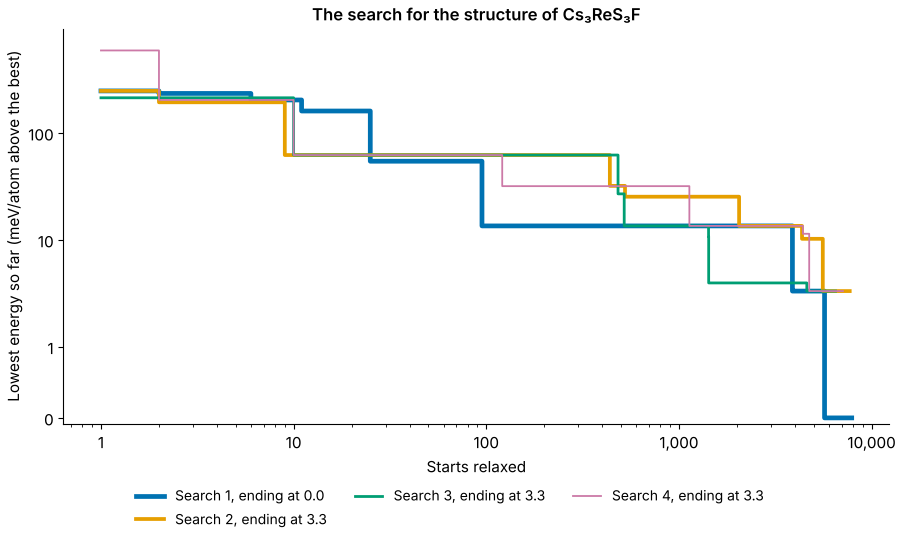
The lowest energy against the number of starts in 4 independent searches, which ended at 0.0, 3.3, 3.3 and 3.3 meV/atom above the lowest state. They were then merged, and 3,960 more starts, not shown, found nothing lower. The energy axis is linear up to 1 meV/atom and logarithmic above.

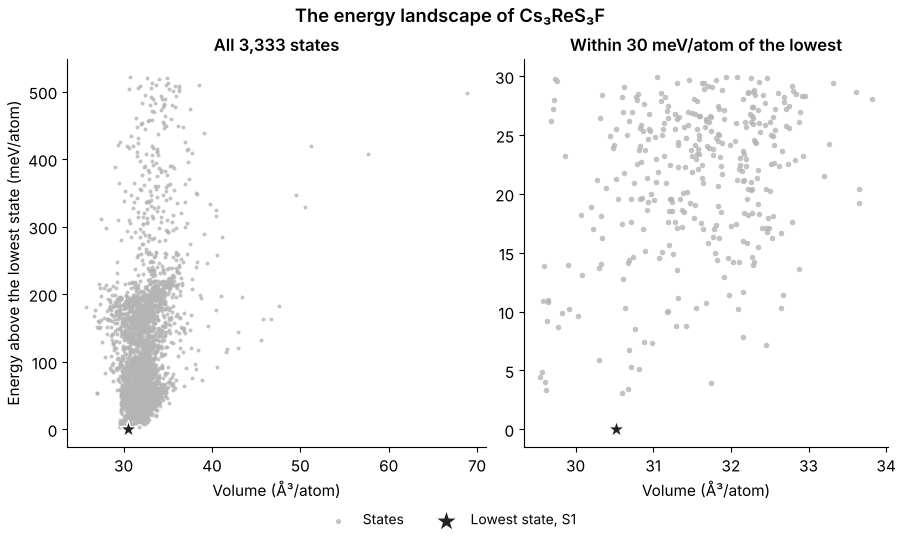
The energy and volume of the 3,333 states that the search relaxed fully, of which 334 lie within 30 meV/atom of the lowest. The lowest, S1, has space group P21 and 30.52 Å³/atom. Only the lower starts were followed to the end, so high states are under-counted.

## The low-lying structures

S1, with 32 atoms in the cell that was calculated:
P21; a 7.889, b 14.884, c 9.203, α 90.0, β 115.4, γ 90.0
Cs 2a 0.883 0.991 0.766
Cs 2a 0.127 0.105 0.255
Cs 2a 0.940 0.347 0.880
Cs 2a 0.401 0.019 0.802
Cs 2a 0.407 0.325 0.814
Cs 2a 0.372 0.572 0.744
Re 2a 0.571 0.298 0.439
Re 2a 0.868 0.298 0.439
S 2a 0.578 0.184 0.595
S 2a 0.552 0.429 0.539
S 2a 0.376 0.282 0.185
S 2a 0.017 0.184 0.595
S 2a 0.808 0.282 0.184
S 2a 0.986 0.429 0.539
F 2a 0.781 0.995 0.046
F 2a 0.263 0.996 0.045
Cs has 8 S/F at 2.90–3.91 Å; Re has 3 S at 2.19–2.20 Å; Re–Re contacts of 2.35 Å.
Volume 30.52 Å³/atom. Energy 0.0 meV/atom.
By those neighbours, the Cs polyhedra share corners, edges and faces with one another and form a three-dimensional network; no two Re share an anion. All the bonds between cations and anions together form a three-dimensional network.

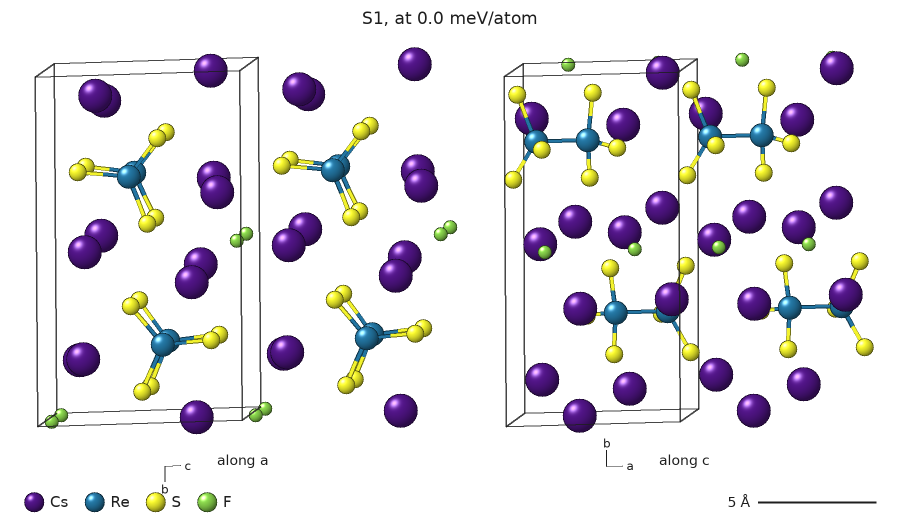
S1, at 0.0 meV/atom, seen along a (left) and along c (right), with its conventional cell outlined. The bonds of Cs are left out.

S2, with 32 atoms in the cell that was calculated:
Cm; a 16.713, b 7.861, c 17.047, α 90.0, β 119.0, γ 90.0
Cs 2a 0.872 0.000 0.510
Cs 2a 0.054 0.000 0.392
Cs 2a 0.633 0.500 0.145
Cs 2a 0.837 0.500 0.482
Cs 2a 0.677 0.000 0.170
Cs 2a 0.389 0.000 0.972
Cs 2a 0.091 0.500 0.923
Cs 2a 0.237 0.000 0.652
Cs 2a 0.094 0.500 0.414
Cs 2a 0.075 0.000 0.890
Cs 2a 0.885 0.000 0.002
Cs 2a 0.272 0.500 0.662
Re 4b 0.879 0.351 0.196
Re 4b 0.069 0.350 0.697
S 4b 0.857 0.279 0.309
S 4b 0.764 0.283 0.064
S 4b 0.013 0.278 0.210
S 4b 0.951 0.284 0.714
S 4b 0.052 0.281 0.565
S 4b 0.203 0.278 0.809
F 4b 0.231 0.747 0.509
F 4b 0.023 0.241 0.998
Cs has 8 S/F at 2.84–3.98 Å; Re has 3 S at 2.19–2.20 Å; Re–Re contacts of 2.35 Å.
Volume 30.60 Å³/atom. Energy +3.1 meV/atom.
By those neighbours, the Cs polyhedra share corners, edges and faces with one another and form a three-dimensional network; no two Re share an anion. All the bonds between cations and anions together form a three-dimensional network.

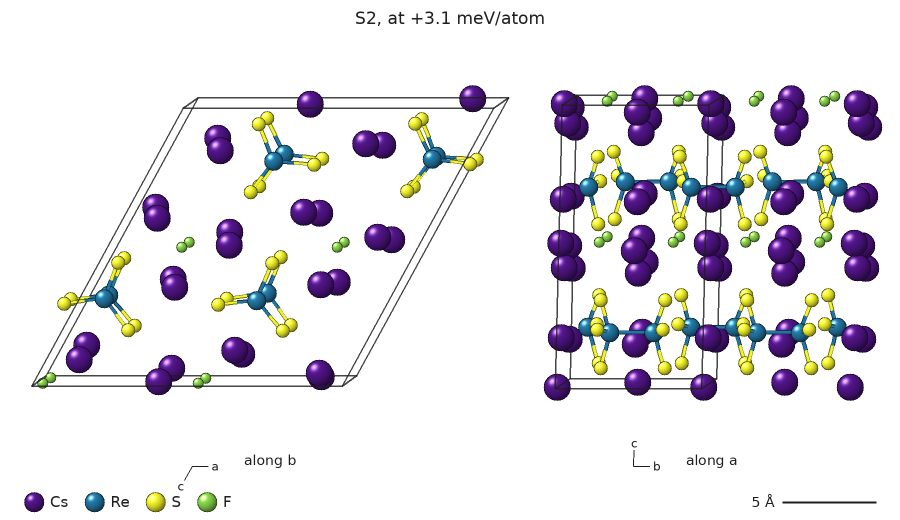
S2, at +3.1 meV/atom, seen along b (left) and along a (right), with its conventional cell outlined. The bonds of Cs are left out.

S3, with 16 atoms in the cell that was calculated:
Cm; a 15.554, b 7.853, c 7.959, α 90.0, β 102.8, γ 90.0
Cs 2a 0.377 0.000 0.458
Cs 2a 0.388 0.500 0.539
Cs 2a 0.163 0.000 0.076
Cs 2a 0.223 0.500 0.081
Cs 2a 0.150 0.500 0.518
Cs 2a 0.144 0.000 0.534
Re 4b 0.447 0.149 0.953
S 4b 0.039 0.284 0.788
S 4b 0.310 0.216 0.831
S 4b 0.494 0.765 0.221
F 4b 0.241 0.250 0.360
Cs has 6 or 8 S/F at 2.86–3.91 Å; Re has 3 S at 2.20–2.21 Å; Re–Re contacts of 2.35 Å.
Volume 29.62 Å³/atom. Energy +3.3 meV/atom.
By those neighbours, the Cs polyhedra share corners, edges and faces with one another and form a three-dimensional network; no two Re share an anion. All the bonds between cations and anions together form a three-dimensional network.

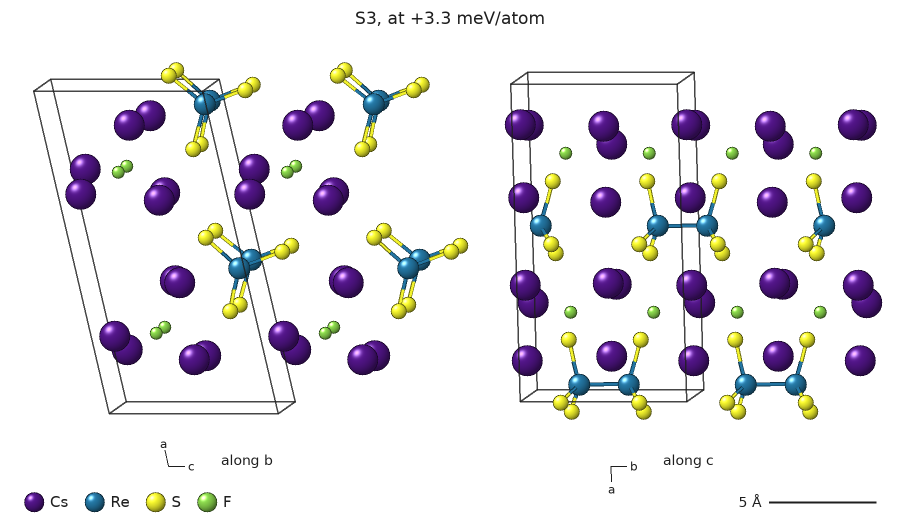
S3, at +3.3 meV/atom, seen along b (left) and along c (right), with its conventional cell outlined. The bonds of Cs are left out.

S4, with 32 atoms in the cell that was calculated:
Pmn21; a 7.849, b 8.325, c 15.023, α 90.0, β 90.0, γ 90.0
Cs 2a 0.500 0.777 0.287
Cs 2a 0.000 0.747 0.257
Cs 2a 0.000 0.681 0.010
Cs 2a 0.500 0.627 0.039
Cs 2a 0.000 0.283 0.162
Cs 2a 0.500 0.293 0.214
Re 4b 0.650 0.061 0.980
S 4b 0.278 0.968 0.112
S 4b 0.772 0.688 0.460
S 4b 0.216 0.100 0.370
F 4b 0.254 0.545 0.178
Cs has 6 or 8 S/F at 2.86–3.87 Å; Re has 3 S at 2.20 Å; Re–Re contacts of 2.35 Å.
Volume 30.68 Å³/atom. Energy +3.5 meV/atom.
By those neighbours, the Cs polyhedra share corners, edges and faces with one another and form a three-dimensional network; no two Re share an anion. All the bonds between cations and anions together form a three-dimensional network.

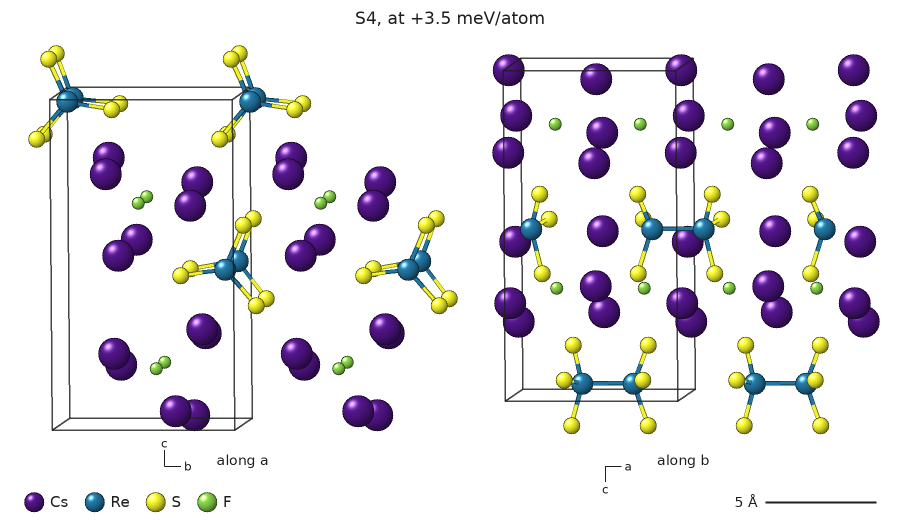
S4, at +3.5 meV/atom, seen along a (left) and along b (right), with its conventional cell outlined. The bonds of Cs are left out.

S5, with 32 atoms in the cell that was calculated:
P21/m; a 11.192, b 8.028, c 11.694, α 90.0, β 104.8, γ 90.0
Cs 2e 0.013 0.750 0.584
Cs 2e 0.229 0.250 0.750
Cs 2e 0.317 0.750 0.513
Cs 2e 0.324 0.250 0.450
Cs 2e 0.031 0.250 0.028
Cs 2e 0.505 0.250 0.082
Re 4f 0.710 0.396 0.821
S 4f 0.742 0.033 0.009
S 4f 0.472 0.961 0.294
S 4f 0.867 0.042 0.749
F 4f 0.177 0.025 0.562
Cs has 4 to 8 S/F at 2.79–3.83 Å (uncounted ones from 3.90); Re has 3 S at 2.19–2.20 Å; Re–Re contacts of 2.34 Å.
Volume 31.75 Å³/atom. Energy +3.9 meV/atom.
By those neighbours, the Cs polyhedra share corners, edges and faces with one another and form a three-dimensional network; no two Re share an anion. All the bonds between cations and anions together form a three-dimensional network.

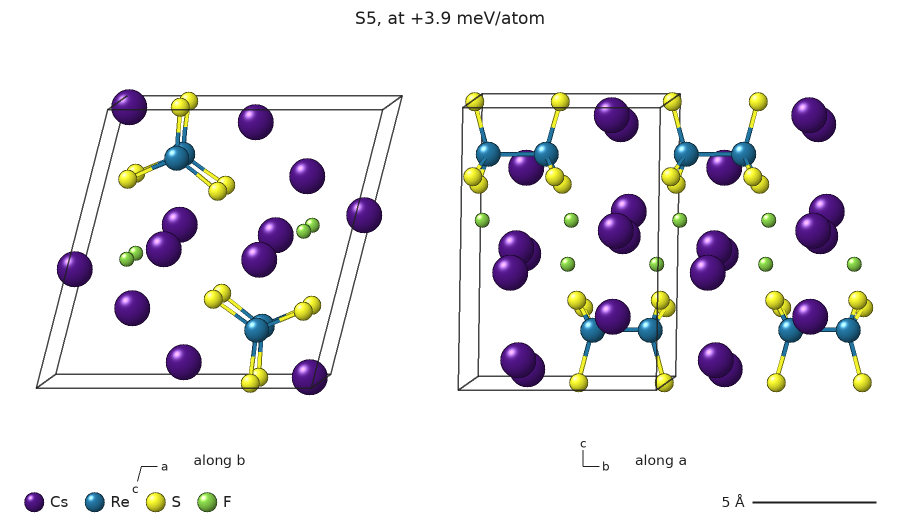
S5, at +3.9 meV/atom, seen along b (left) and along a (right), with its conventional cell outlined. The bonds of Cs are left out.

S6, with 32 atoms in the cell that was calculated:
Cm; a 15.630, b 7.841, c 16.085, α 90.0, β 106.0, γ 90.0
Cs 2a 0.274 0.500 0.602
Cs 2a 0.398 0.500 0.871
Cs 2a 0.269 0.000 0.600
Cs 2a 0.343 0.000 0.875
Cs 2a 0.033 0.000 0.594
Cs 2a 0.019 0.500 0.562
Cs 2a 0.022 0.500 0.095
Cs 2a 0.144 0.000 0.372
Cs 2a 0.031 0.000 0.103
Cs 2a 0.108 0.500 0.371
Cs 2a 0.280 0.500 0.062
Cs 2a 0.289 0.000 0.102
Re 4b 0.081 0.650 0.811
Re 4b 0.335 0.650 0.311
S 4b 0.100 0.733 0.945
S 4b 0.188 0.717 0.752
S 4b 0.449 0.782 0.726
S 4b 0.350 0.723 0.446
S 4b 0.443 0.280 0.254
S 4b 0.203 0.720 0.226
F 4b 0.137 0.752 0.514
F 4b 0.391 0.250 0.015
Cs has 6 or 8 S/F at 2.86–4.04 Å; Re has 3 S at 2.20–2.21 Å; Re–Re contacts of 2.35 Å.
Volume 29.60 Å³/atom. Energy +4.0 meV/atom.
By those neighbours, the Cs polyhedra share corners, edges and faces with one another and form a three-dimensional network; no two Re share an anion. All the bonds between cations and anions together form a three-dimensional network.

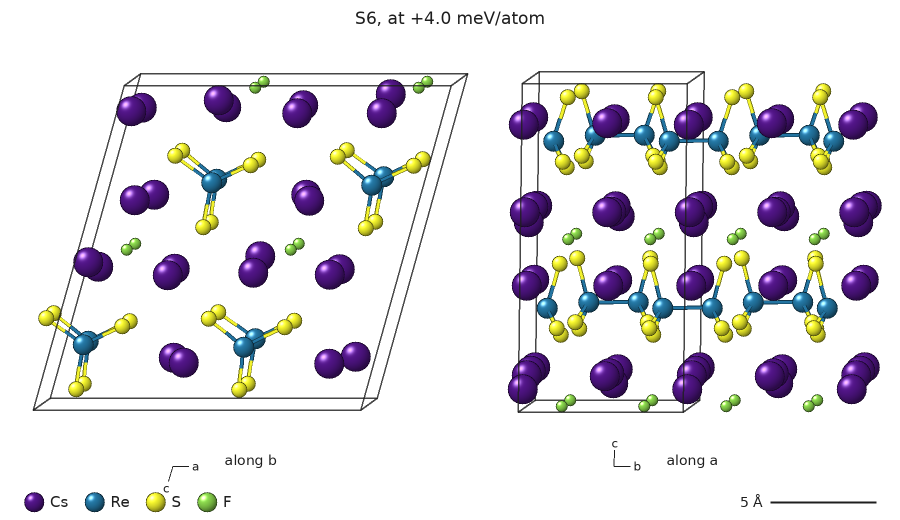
S6, at +4.0 meV/atom, seen along b (left) and along a (right), with its conventional cell outlined. The bonds of Cs are left out.

S7, with 16 atoms in the cell that was calculated:
Imm2; a 7.831, b 9.905, c 12.190, α 90.0, β 90.0, γ 90.0
Cs 4d 0.000 0.313 0.431
Cs 2b 0.500 0.000 0.210
Cs 4d 0.500 0.720 0.463
Cs 2a 0.000 0.000 0.203
Re 4c 0.150 0.000 0.623
S 8e 0.222 0.190 0.704
S 4c 0.221 0.000 0.447
F 4c 0.751 0.000 0.028
Cs has 8 S/F at 2.89–3.95 Å; Re has 3 S at 2.20–2.21 Å; Re–Re contacts of 2.35 Å.
Volume 29.55 Å³/atom. Energy +4.5 meV/atom.
By those neighbours, the Cs polyhedra share corners, edges and faces with one another and form a three-dimensional network; no two Re share an anion. All the bonds between cations and anions together form a three-dimensional network.

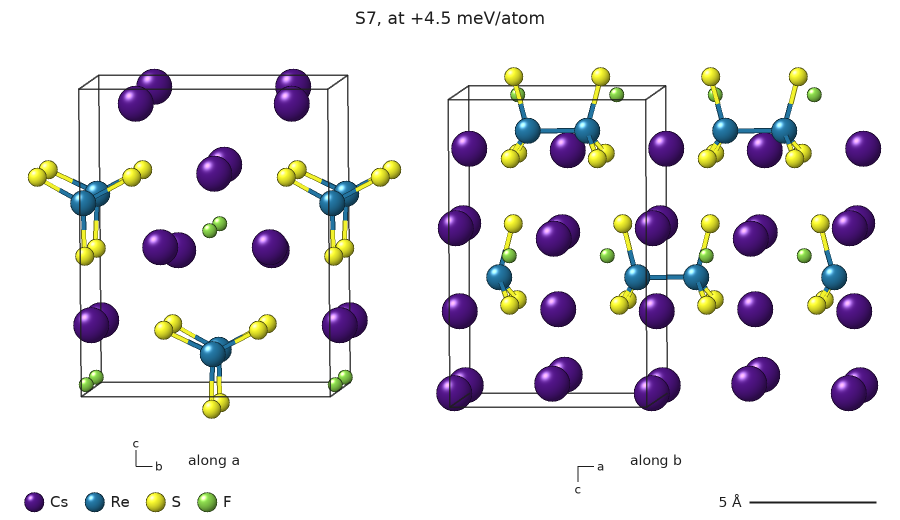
S7, at +4.5 meV/atom, seen along a (left) and along b (right), with its conventional cell outlined. The bonds of Cs are left out.

S8, with 32 atoms in the cell that was calculated:
Cmc21; a 7.876, b 15.290, c 15.716, α 90.0, β 90.0, γ 90.0
Cs 4a 0.500 0.427 0.413
Cs 4a 0.500 0.187 0.447
Cs 4a 0.000 0.145 0.147
Cs 4a 0.000 0.427 0.455
Cs 4a 0.500 0.219 0.154
Cs 4a 0.500 0.318 0.932
Re 8b 0.149 0.438 0.215
S 8b 0.210 0.317 0.282
S 8b 0.243 0.443 0.083
S 8b 0.714 0.054 0.291
F 8b 0.749 0.304 0.512
Cs has 6 or 8 S/F at 2.85–3.90 Å (uncounted ones from 3.98); Re has 3 S at 2.19–2.21 Å; Re–Re contacts of 2.35 Å.
Volume 29.57 Å³/atom. Energy +4.9 meV/atom.
By those neighbours, the Cs polyhedra share corners, edges and faces with one another and form a three-dimensional network; no two Re share an anion. All the bonds between cations and anions together form a three-dimensional network.

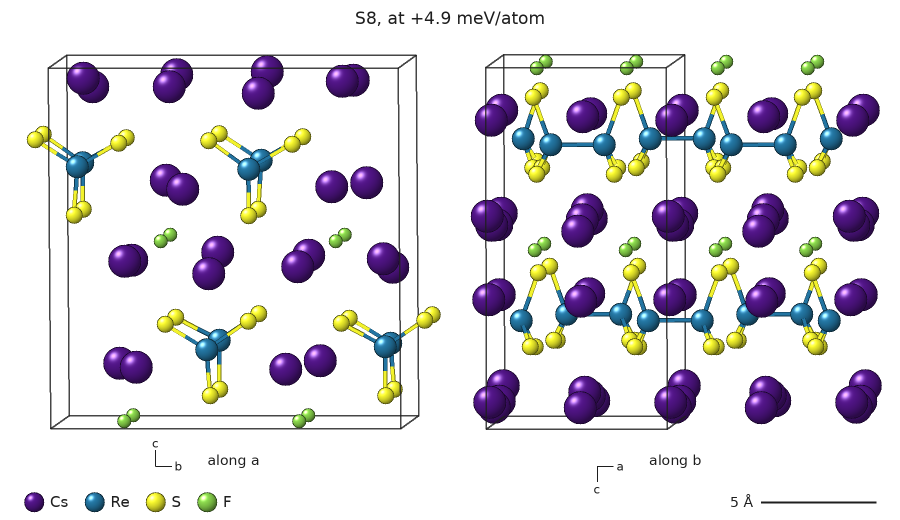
S8, at +4.9 meV/atom, seen along a (left) and along b (right), with its conventional cell outlined. The bonds of Cs are left out.

S9, with 16 atoms in the cell that was calculated:
P1; a 7.472, b 8.620, c 8.621, α 72.5, β 72.9, γ 72.9
Cs 0.584 0.129 0.582
Cs 0.584 0.509 0.201
Cs 0.104 0.900 0.371
Cs 0.984 0.430 0.502
Cs 0.430 0.640 0.713
Cs 0.103 0.299 0.973
Re 0.931 0.836 0.908
Re 0.646 0.980 0.052
S 0.426 0.911 0.984
S 0.840 0.702 0.775
S 0.647 0.247 0.943
S 0.647 0.870 0.320
S 0.081 0.027 0.736
S 0.081 0.663 0.100
F 0.342 0.458 0.530
F 0.901 0.245 0.318
Cs has 5 or 7 S/F at 2.84–3.89 Å (uncounted ones from 3.72); Re has 3 S at 2.18–2.22 Å; Re–Re contacts of 2.33 Å.
Volume 30.82 Å³/atom. Energy +5.1 meV/atom.
By those neighbours, the Cs polyhedra share corners, edges and faces with one another and form a three-dimensional network; no two Re share an anion. All the bonds between cations and anions together form a three-dimensional network.

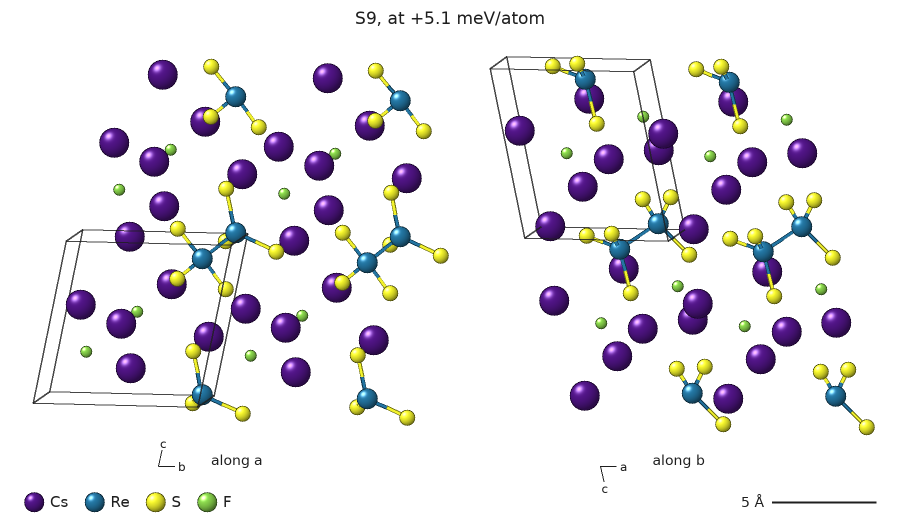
S9, at +5.1 meV/atom, seen along a (left) and along b (right), with its conventional cell outlined. The bonds of Cs are left out.

S10, with 64 atoms in the cell that was calculated:
Pm; a 14.985, b 7.843, c 16.722, α 90.0, β 90.0, γ 90.0
Cs 1b 0.048 0.500 0.029
Cs 1a 0.030 0.000 0.010
Cs 1a 0.522 0.000 0.812
Cs 1b 0.568 0.500 0.808
Cs 1a 0.693 0.000 0.480
Cs 1b 0.722 0.500 0.507
Cs 1a 0.699 0.000 0.981
Cs 1b 0.704 0.500 0.007
Cs 1a 0.965 0.000 0.305
Cs 1b 0.947 0.500 0.270
Cs 1a 0.975 0.000 0.787
Cs 1b 0.945 0.500 0.783
Cs 1b 0.204 0.500 0.326
Cs 1a 0.209 0.000 0.355
Cs 1b 0.199 0.500 0.856
Cs 1a 0.220 0.000 0.824
Cs 1b 0.475 0.500 0.542
Cs 1a 0.442 0.000 0.553
Cs 1b 0.443 0.500 0.053
Cs 1a 0.462 0.000 0.038
Cs 1b 0.029 0.500 0.514
Cs 1a 0.062 0.000 0.533
Cs 1a 0.521 0.000 0.316
Cs 1b 0.570 0.500 0.310
Re 2c 0.243 0.850 0.134
Re 2c 0.747 0.150 0.198
Re 2c 0.751 0.150 0.696
Re 2c 0.251 0.650 0.636
S 2c 0.768 0.767 0.322
S 2c 0.112 0.219 0.183
S 2c 0.267 0.282 0.510
S 2c 0.619 0.779 0.649
S 2c 0.615 0.222 0.152
S 2c 0.260 0.779 0.008
S 2c 0.856 0.221 0.116
S 2c 0.862 0.218 0.616
S 2c 0.120 0.718 0.685
S 2c 0.770 0.225 0.821
S 2c 0.363 0.718 0.715
S 2c 0.354 0.776 0.213
F 2c 0.554 0.743 0.941
F 2c 0.051 0.264 0.890
F 2c 0.060 0.747 0.393
F 2c 0.555 0.251 0.441
Cs has 6 or 8 S/F at 2.84–4.12 Å (uncounted ones from 3.96); Re has 3 S at 2.19–2.20 Å; Re–Re contacts of 2.35–2.36 Å.
Volume 30.71 Å³/atom. Energy +5.3 meV/atom.
By those neighbours, the Cs polyhedra share corners, edges and faces with one another and form a three-dimensional network; no two Re share an anion. All the bonds between cations and anions together form a three-dimensional network.

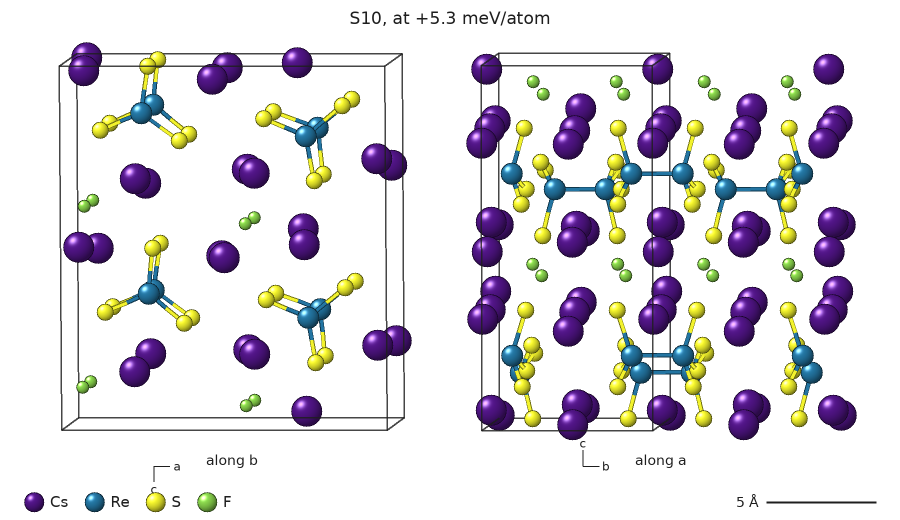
S10, at +5.3 meV/atom, seen along b (left) and along a (right), with its conventional cell outlined. The bonds of Cs are left out.

S11, with 64 atoms in the cell that was calculated:
P21; a 15.884, b 7.788, c 16.172, α 90.0, β 104.2, γ 90.0
Cs 2a 0.760 0.765 0.041
Cs 2a 0.699 0.861 0.796
Cs 2a 0.553 0.490 0.214
Cs 2a 0.629 0.494 0.514
Cs 2a 0.801 0.360 0.204
Cs 2a 0.872 0.994 0.486
Cs 2a 0.740 0.265 0.959
Cs 2a 0.634 0.996 0.534
Cs 2a 0.947 0.990 0.786
Cs 2a 0.999 0.250 0.997
Cs 2a 0.866 0.496 0.466
Cs 2a 0.501 0.750 0.003
Re 2a 0.647 0.996 0.294
Re 2a 0.000 0.496 0.706
Re 2a 0.500 0.996 0.294
Re 2a 0.853 0.496 0.706
S 2a 0.485 0.228 0.368
S 2a 0.481 0.757 0.360
S 2a 0.433 0.015 0.159
S 2a 0.801 0.257 0.640
S 2a 0.801 0.728 0.632
S 2a 0.853 0.515 0.841
S 2a 0.019 0.257 0.640
S 2a 0.015 0.728 0.632
S 2a 0.067 0.515 0.841
S 2a 0.699 0.228 0.368
S 2a 0.699 0.757 0.360
S 2a 0.647 0.015 0.159
F 2a 0.852 0.987 0.924
F 2a 0.610 0.987 0.924
F 2a 0.648 0.486 0.076
F 2a 0.890 0.487 0.076
Cs has 6 or 8 S/F at 2.94–3.73 Å; Re has 3 S at 2.18–2.21 Å; Re–Re contacts of 2.34 Å.
Volume 30.30 Å³/atom. Energy +5.9 meV/atom.
By those neighbours, the Cs polyhedra share corners, edges and faces with one another and form a three-dimensional network; no two Re share an anion. All the bonds between cations and anions together form a three-dimensional network.

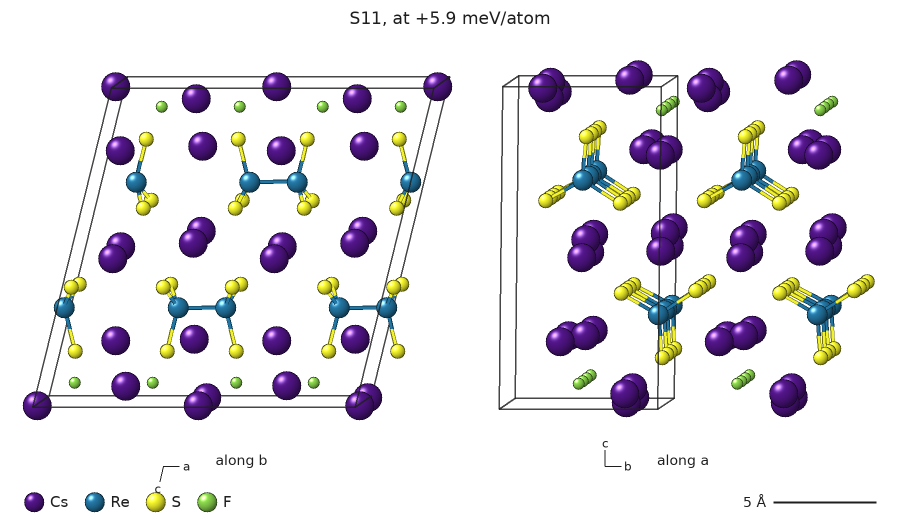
S11, at +5.9 meV/atom, seen along b (left) and along a (right), with its conventional cell outlined. The bonds of Cs are left out.

S12, with 32 atoms in the cell that was calculated:
Cmc21; a 7.829, b 16.781, c 14.947, α 90.0, β 90.0, γ 90.0
Cs 4a 0.500 0.366 0.513
Cs 4a 0.000 0.106 0.399
Cs 4a 0.500 0.339 0.159
Cs 4a 0.000 0.345 0.487
Cs 4a 0.000 0.310 0.165
Cs 4a 0.000 0.365 0.919
Re 8b 0.650 0.030 0.202
S 8b 0.777 0.451 0.313
S 8b 0.781 0.482 0.070
S 8b 0.723 0.156 0.218
F 8b 0.252 0.225 0.514
Cs has 8 S/F at 2.84–3.96 Å; Re has 3 S at 2.19–2.20 Å; Re–Re contacts of 2.35 Å.
Volume 30.68 Å³/atom. Energy +6.8 meV/atom.
By those neighbours, the Cs polyhedra share corners, edges and faces with one another and form a three-dimensional network; no two Re share an anion. All the bonds between cations and anions together form a three-dimensional network.

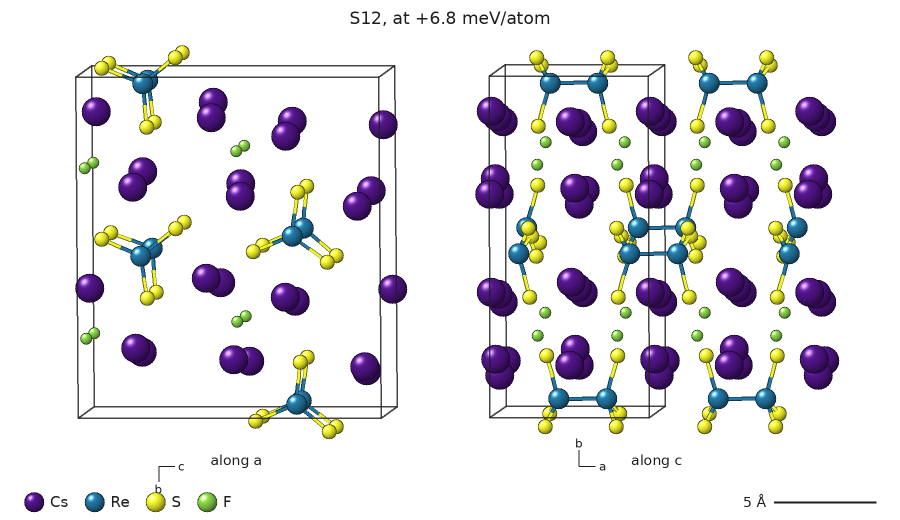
S12, at +6.8 meV/atom, seen along a (left) and along c (right), with its conventional cell outlined. The bonds of Cs are left out.

S13, with 32 atoms in the cell that was calculated:
Pm; a 11.421, b 8.429, c 11.556, α 90.0, β 111.0, γ 90.0
Cs 2c 0.864 0.737 0.302
Cs 1b 0.011 0.500 0.646
Cs 1a 0.432 0.000 0.983
Cs 1a 0.598 0.000 0.442
Cs 1b 0.251 0.500 0.485
Cs 1b 0.603 0.500 0.510
Cs 1a 0.227 0.000 0.436
Cs 1b 0.909 0.500 0.947
Cs 1b 0.474 0.500 0.917
Cs 1a 0.039 0.000 0.649
Cs 1a 0.004 0.000 0.990
Re 2c 0.264 0.639 0.117
Re 2c 0.656 0.139 0.790
S 2c 0.196 0.293 0.920
S 2c 0.709 0.799 0.987
S 2c 0.464 0.209 0.675
S 2c 0.461 0.296 0.216
S 2c 0.129 0.297 0.206
S 2c 0.799 0.208 0.713
F 1b 0.801 0.500 0.433
F 2c 0.096 0.746 0.513
F 1a 0.827 0.000 0.421
Cs has 5 to 8 S/F at 2.71–4.11 Å (uncounted ones from 3.79); Re has 3 S at 2.19–2.21 Å; Re–Re contacts of 2.34 Å.
Volume 32.45 Å³/atom. Energy +7.1 meV/atom.
By those neighbours, the Cs polyhedra share corners, edges and faces with one another and form a three-dimensional network; no two Re share an anion. All the bonds between cations and anions together form a three-dimensional network.

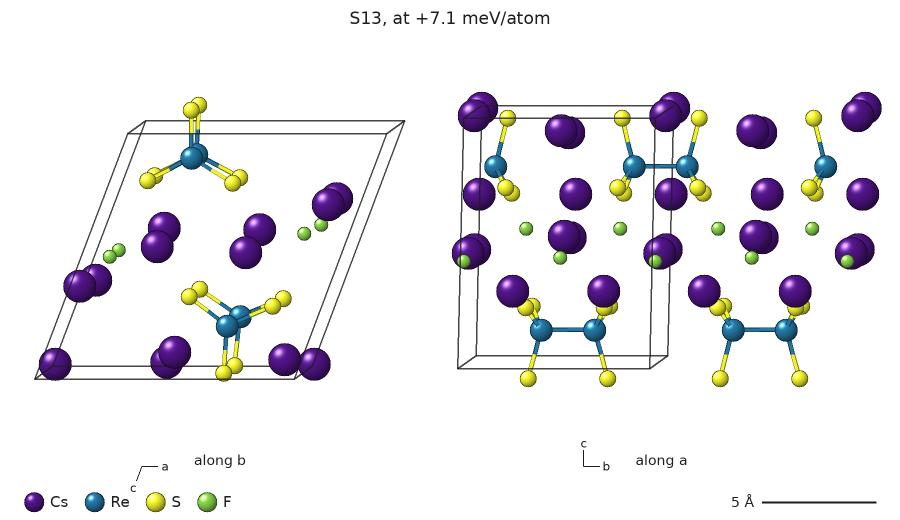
S13, at +7.1 meV/atom, seen along b (left) and along a (right), with its conventional cell outlined. The bonds of Cs are left out.

S14, with 32 atoms in the cell that was calculated:
P1; a 8.060, b 8.677, c 14.677, α 94.4, β 98.3, γ 101.0
Cs 0.290 0.068 0.839
Cs 0.269 0.683 0.937
Cs 0.757 0.921 0.870
Cs 0.125 0.830 0.582
Cs 0.595 0.767 0.605
Cs 0.234 0.452 0.681
Cs 0.317 0.041 0.132
Cs 0.745 0.324 0.056
Cs 0.775 0.928 0.158
Cs 0.922 0.150 0.414
Cs 0.445 0.208 0.389
Cs 0.806 0.526 0.314
Re 0.236 0.549 0.204
Re 0.308 0.700 0.348
Re 0.803 0.431 0.787
Re 0.731 0.274 0.645
S 0.904 0.106 0.658
S 0.796 0.444 0.545
S 0.458 0.161 0.628
S 0.986 0.318 0.869
S 0.570 0.439 0.848
S 0.928 0.660 0.751
S 0.134 0.868 0.337
S 0.246 0.528 0.447
S 0.580 0.816 0.361
S 0.048 0.662 0.128
S 0.473 0.565 0.143
S 0.116 0.311 0.233
F 0.548 0.000 0.002
F 0.089 0.945 0.969
F 0.674 0.194 0.255
F 0.370 0.786 0.738
Cs has 6 to 8 S/F at 2.76–3.87 Å; Re has 3 S at 2.18–2.21 Å; Re–Re contacts of 2.34 Å.
Volume 30.99 Å³/atom. Energy +7.4 meV/atom.
By those neighbours, the Cs polyhedra share corners, edges and faces with one another and form a three-dimensional network; no two Re share an anion. All the bonds between cations and anions together form a three-dimensional network.

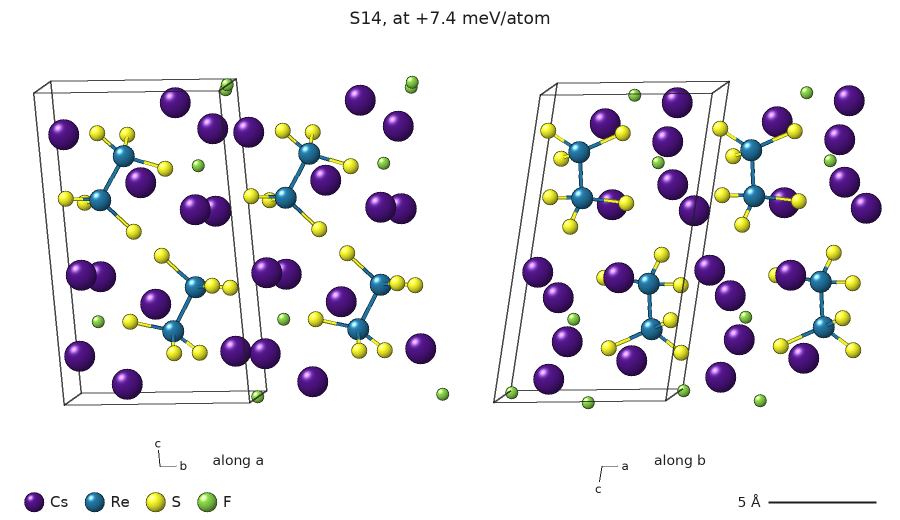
S14, at +7.4 meV/atom, seen along a (left) and along b (right), with its conventional cell outlined. The bonds of Cs are left out.

S15, with 32 atoms in the cell that was calculated:
P1; a 7.977, b 8.778, c 14.575, α 95.0, β 96.8, γ 101.1
Cs 0.261 0.063 0.842
Cs 0.258 0.680 0.930
Cs 0.734 0.933 0.856
Cs 0.117 0.829 0.580
Cs 0.589 0.770 0.597
Cs 0.227 0.453 0.675
Cs 0.319 0.021 0.134
Cs 0.732 0.322 0.053
Cs 0.800 0.935 0.135
Cs 0.913 0.151 0.402
Cs 0.437 0.203 0.387
Cs 0.795 0.526 0.308
Re 0.237 0.549 0.198
Re 0.303 0.700 0.343
Re 0.788 0.429 0.784
Re 0.721 0.274 0.641
S 0.899 0.110 0.651
S 0.784 0.443 0.540
S 0.448 0.158 0.628
S 0.975 0.322 0.864
S 0.549 0.426 0.845
S 0.910 0.659 0.749
S 0.123 0.863 0.334
S 0.244 0.528 0.442
S 0.574 0.821 0.353
S 0.040 0.651 0.124
S 0.478 0.585 0.136
S 0.128 0.311 0.226
F 0.529 0.999 0.993
F 0.047 0.954 0.982
F 0.669 0.195 0.245
F 0.362 0.786 0.736
Cs has 6 to 8 S/F at 2.81–3.95 Å; Re has 3 S at 2.18–2.21 Å; Re–Re contacts of 2.34 Å.
Volume 30.88 Å³/atom. Energy +7.4 meV/atom.
By those neighbours, the Cs polyhedra share corners, edges and faces with one another and form a three-dimensional network; no two Re share an anion. All the bonds between cations and anions together form a three-dimensional network.

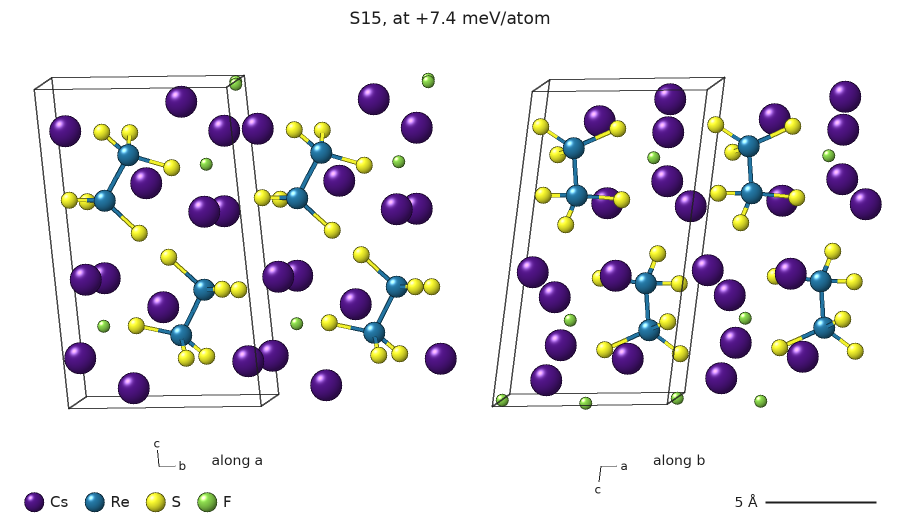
S15, at +7.4 meV/atom, seen along a (left) and along b (right), with its conventional cell outlined. The bonds of Cs are left out.

S16, with 32 atoms in the cell that was calculated:
P-62c; a 8.742, b 8.742, c 15.547, α 90.0, β 90.0, γ 120.0
Cs 6g 0.737 0.737 0.000
Cs 6h 0.068 0.279 0.250
Re 4f 0.667 0.333 0.326
S 12i 0.617 0.070 0.137
F 4e 0.000 0.000 0.622
Cs has 8 S/F at 2.97–4.14 Å; Re has 3 S at 2.20 Å; Re–Re contacts of 2.35 Å.
Volume 32.16 Å³/atom. Energy +7.8 meV/atom.
By those neighbours, the Cs polyhedra share corners, edges and faces with one another and form a three-dimensional network; no two Re share an anion. All the bonds between cations and anions together form a three-dimensional network.

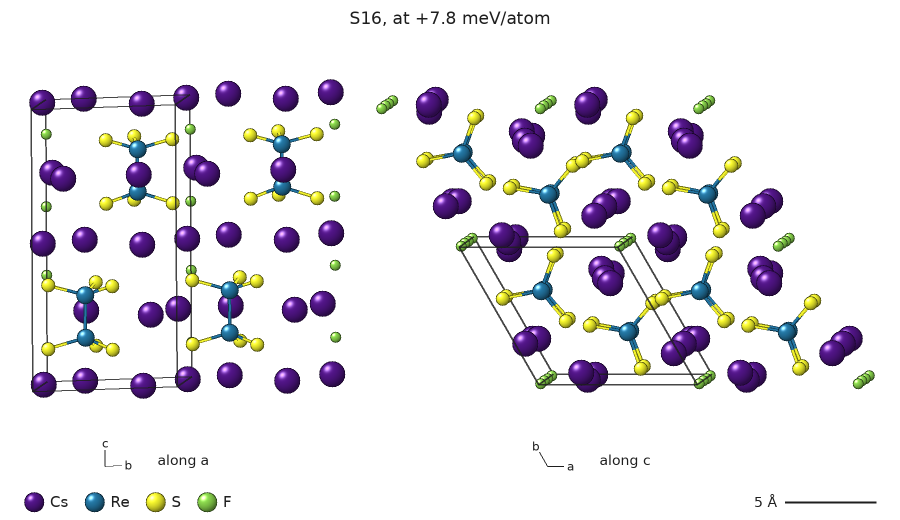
S16, at +7.8 meV/atom, seen along a (left) and along c (right), with its conventional cell outlined. The bonds of Cs are left out.

S17, with 48 atoms in the cell that was calculated:
Cm; a 45.510, b 7.856, c 8.284, α 90.0, β 94.1, γ 90.0
Cs 2a 0.153 0.000 0.185
Cs 2a 0.191 0.500 0.652
Cs 2a 0.231 0.000 0.340
Cs 2a 0.147 0.500 0.156
Cs 2a 0.234 0.500 0.276
Cs 2a 0.169 0.000 0.642
Cs 2a 0.315 0.500 0.805
Cs 2a 0.336 0.000 0.345
Cs 2a 0.400 0.000 0.683
Cs 2a 0.324 0.000 0.796
Cs 2a 0.400 0.500 0.781
Cs 2a 0.366 0.500 0.357
Cs 2a 0.482 0.500 0.646
Cs 2a 0.019 0.500 0.198
Cs 2a 0.062 0.000 0.548
Cs 2a 0.487 0.000 0.639
Cs 2a 0.070 0.500 0.608
Cs 2a 0.496 0.500 0.202
Re 4b 0.248 0.850 0.906
Re 4b 0.421 0.851 0.141
Re 4b 0.079 0.850 0.996
S 4b 0.115 0.219 0.841
S 4b 0.204 0.780 0.972
S 4b 0.089 0.767 0.248
S 4b 0.258 0.229 0.662
S 4b 0.375 0.785 0.053
S 4b 0.283 0.780 0.093
S 4b 0.433 0.766 0.390
S 4b 0.035 0.219 0.891
S 4b 0.452 0.214 0.962
F 4b 0.184 0.259 0.391
F 4b 0.354 0.258 0.609
F 4b 0.016 0.753 0.465
Cs has 6 or 8 S/F at 2.84–4.00 Å; Re has 3 S at 2.19–2.20 Å; Re–Re contacts of 2.35–2.36 Å.
Volume 30.77 Å³/atom. Energy +8.5 meV/atom.
By those neighbours, the Cs polyhedra share corners, edges and faces with one another and form a three-dimensional network; no two Re share an anion. All the bonds between cations and anions together form a three-dimensional network.

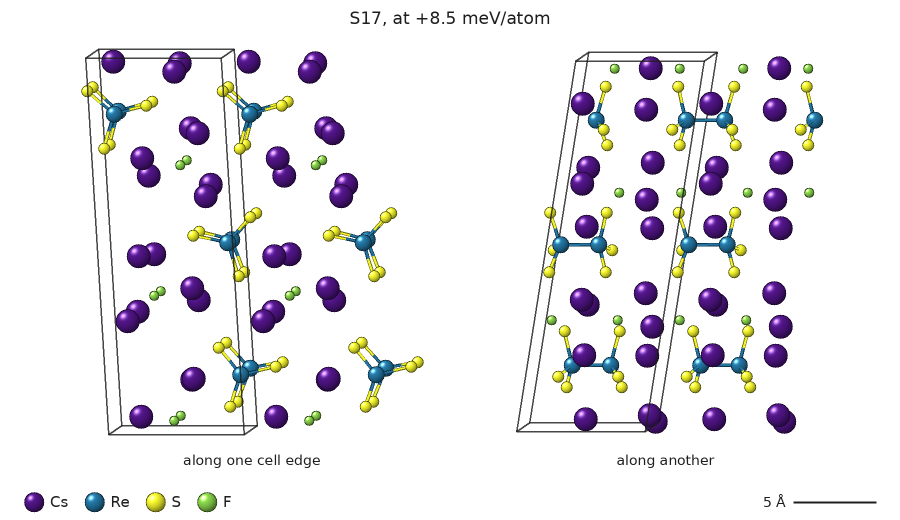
S17, at +8.5 meV/atom, seen along one cell edge (left) and along another (right), with its smallest cell outlined. The bonds of Cs are left out.

S18, with 32 atoms in the cell that was calculated:
Pmn21; a 7.890, b 15.591, c 7.745, α 90.0, β 90.0, γ 90.0
Cs 2a 0.000 0.524 0.021
Cs 2a 0.500 0.284 0.163
Cs 2a 0.500 0.710 0.729
Cs 2a 0.500 0.014 0.748
Cs 2a 0.500 0.512 0.015
Cs 2a 0.500 0.031 0.249
Re 4b 0.351 0.790 0.254
S 4b 0.715 0.869 0.481
S 4b 0.720 0.853 0.009
S 4b 0.718 0.656 0.290
F 4b 0.259 0.422 0.253
Cs has 8 S/F at 2.91–4.07 Å; Re has 3 S at 2.18–2.21 Å; Re–Re contacts of 2.35 Å.
Volume 29.77 Å³/atom. Energy +8.7 meV/atom.
By those neighbours, the Cs polyhedra share corners, edges and faces with one another and form a three-dimensional network; no two Re share an anion. All the bonds between cations and anions together form a three-dimensional network.

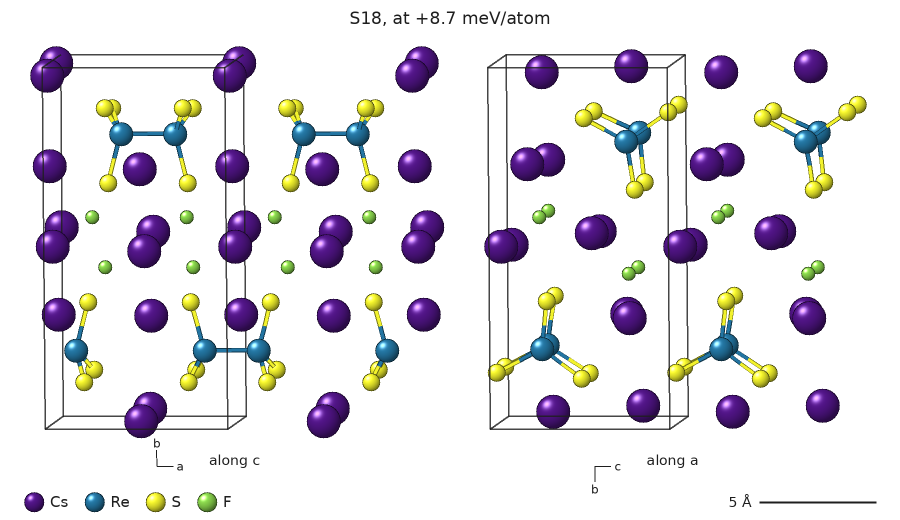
S18, at +8.7 meV/atom, seen along c (left) and along a (right), with its conventional cell outlined. The bonds of Cs are left out.

S19, with 48 atoms in the cell that was calculated:
Cm; a 46.221, b 7.846, c 8.452, α 90.0, β 100.3, γ 90.0
Cs 2a 0.633 0.000 0.239
Cs 2a 0.672 0.500 0.828
Cs 2a 0.714 0.000 0.214
Cs 2a 0.623 0.500 0.167
Cs 2a 0.713 0.500 0.272
Cs 2a 0.657 0.000 0.833
Cs 2a 0.802 0.000 0.913
Cs 2a 0.814 0.500 0.379
Cs 2a 0.872 0.500 0.102
Cs 2a 0.791 0.500 0.874
Cs 2a 0.884 0.000 0.055
Cs 2a 0.833 0.000 0.405
Cs 2a 0.958 0.000 0.604
Cs 2a 0.964 0.500 0.576
Cs 2a 0.543 0.000 0.536
Cs 2a 0.982 0.500 0.151
Cs 2a 0.501 0.500 0.164
Cs 2a 0.544 0.500 0.600
Re 4b 0.727 0.150 0.653
Re 4b 0.891 0.650 0.685
Re 4b 0.557 0.150 0.986
S 4b 0.566 0.772 0.240
S 4b 0.683 0.222 0.523
S 4b 0.592 0.221 0.852
S 4b 0.734 0.776 0.908
S 4b 0.848 0.721 0.736
S 4b 0.763 0.218 0.530
S 4b 0.898 0.729 0.445
S 4b 0.513 0.221 0.858
S 4b 0.927 0.281 0.881
F 4b 0.668 0.742 0.092
F 4b 0.826 0.255 0.140
F 4b 0.995 0.240 0.418
Cs has 6 or 8 S/F at 2.87–4.21 Å (uncounted ones from 4.25); Re has 3 S at 2.20 Å; Re–Re contacts of 2.35 Å.
Volume 31.42 Å³/atom. Energy +8.8 meV/atom.
By those neighbours, the Cs polyhedra share corners, edges and faces with one another and form a three-dimensional network; no two Re share an anion. All the bonds between cations and anions together form a three-dimensional network.

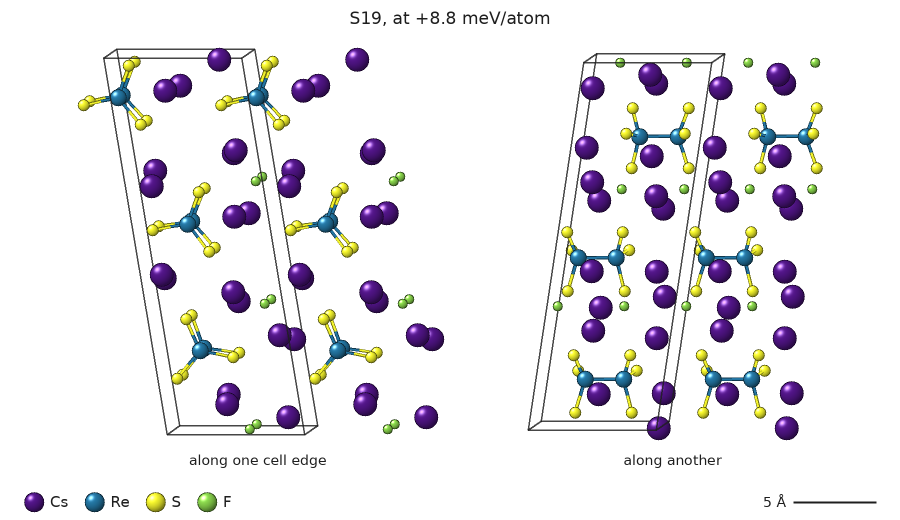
S19, at +8.8 meV/atom, seen along one cell edge (left) and along another (right), with its smallest cell outlined. The bonds of Cs are left out.

S20, with 16 atoms in the cell that was calculated:
Cm; a 17.131, b 7.819, c 8.635, α 90.0, β 120.0, γ 90.0
Cs 2a 0.886 0.500 0.570
Cs 2a 0.740 0.500 0.810
Cs 2a 0.514 0.500 0.111
Cs 2a 0.986 0.500 0.107
Cs 2a 0.750 0.000 0.770
Cs 2a 0.924 0.000 0.621
Re 4b 0.716 0.150 0.161
S 4b 0.851 0.779 0.208
S 4b 0.693 0.777 0.380
S 4b 0.605 0.782 0.895
F 4b 0.883 0.746 0.828
Cs has 8 S/F at 2.88–4.01 Å; Re has 3 S at 2.20 Å; Re–Re contacts of 2.35 Å.
Volume 31.29 Å³/atom. Energy +8.8 meV/atom.
By those neighbours, the Cs polyhedra share corners, edges and faces with one another and form a three-dimensional network; no two Re share an anion. All the bonds between cations and anions together form a three-dimensional network.

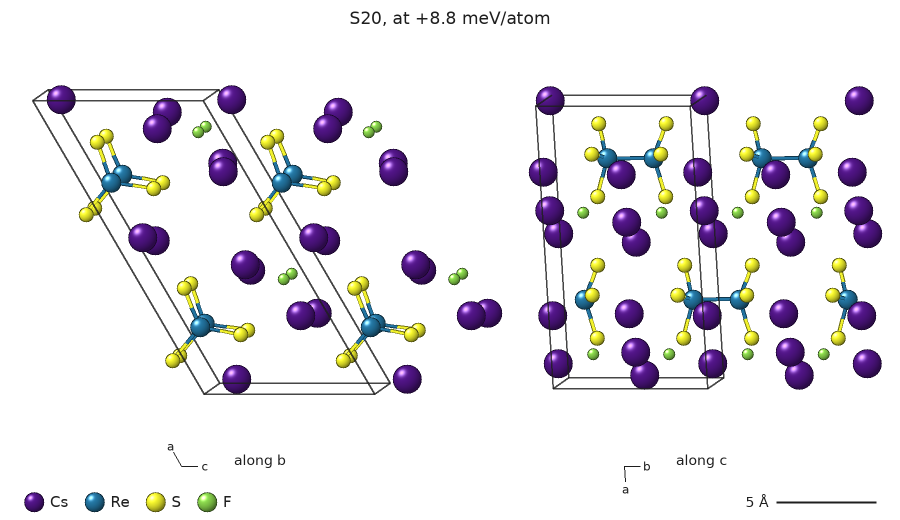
S20, at +8.8 meV/atom, seen along b (left) and along c (right), with its conventional cell outlined. The bonds of Cs are left out.

S21, with 48 atoms in the cell that was calculated:
Cm; a 46.557, b 7.847, c 7.805, α 90.0, β 94.1, γ 90.0
Cs 2a 0.748 0.500 0.068
Cs 2a 0.732 0.000 0.551
Cs 2a 0.809 0.500 0.439
Cs 2a 0.732 0.000 0.078
Cs 2a 0.806 0.000 0.359
Cs 2a 0.733 0.500 0.542
Cs 2a 0.914 0.000 0.890
Cs 2a 0.899 0.500 0.404
Cs 2a 0.973 0.500 0.659
Cs 2a 0.899 0.500 0.888
Cs 2a 0.977 0.000 0.590
Cs 2a 0.902 0.000 0.386
Cs 2a 0.564 0.500 0.692
Cs 2a 0.567 0.500 0.210
Cs 2a 0.639 0.500 0.536
Cs 2a 0.568 0.000 0.711
Cs 2a 0.644 0.000 0.598
Cs 2a 0.582 0.000 0.222
Re 4b 0.830 0.850 0.862
Re 4b 0.997 0.350 0.172
Re 4b 0.663 0.350 0.021
S 4b 0.692 0.718 0.818
S 4b 0.784 0.219 0.813
S 4b 0.682 0.272 0.276
S 4b 0.856 0.214 0.646
S 4b 0.951 0.281 0.177
S 4b 0.852 0.771 0.110
S 4b 0.522 0.786 0.411
S 4b 0.618 0.281 0.954
S 4b 0.519 0.229 0.945
F 4b 0.761 0.750 0.337
F 4b 0.929 0.753 0.635
F 4b 0.595 0.753 0.490
Cs has 6 or 8 S/F at 2.85–4.02 Å; Re has 3 S at 2.19–2.21 Å; Re–Re contacts of 2.35 Å.
Volume 29.63 Å³/atom. Energy +9.2 meV/atom.

S22, with 32 atoms in the cell that was calculated:
C2; a 32.561, b 7.645, c 7.962, α 90.0, β 104.1, γ 90.0
Cs 4c 0.354 0.100 0.605
Cs 4c 0.269 0.494 0.519
Cs 4c 0.145 0.699 0.894
Cs 4c 0.486 0.698 0.736
Cs 4c 0.008 0.710 0.258
Cs 4c 0.253 0.472 0.004
Re 4c 0.104 0.213 0.706
Re 4c 0.396 0.713 0.000
S 4c 0.073 0.964 0.040
S 4c 0.066 0.447 0.030
S 4c 0.170 0.241 0.134
S 4c 0.434 0.947 0.398
S 4c 0.427 0.464 0.395
S 4c 0.330 0.741 0.294
F 4c 0.288 0.210 0.298
F 4c 0.288 0.210 0.778
Cs has 6 or 8 S/F at 2.95–3.98 Å; Re has 3 S at 2.18–2.21 Å; Re–Re contacts of 2.34 Å.
Volume 30.03 Å³/atom. Energy +9.6 meV/atom.

S23, with 64 atoms in the cell that was calculated:
Pm; a 15.459, b 7.880, c 15.668, α 90.0, β 90.3, γ 90.0
Cs 1a 0.934 0.000 0.024
Cs 1b 0.939 0.500 0.013
Cs 1a 0.573 0.000 0.518
Cs 1b 0.566 0.500 0.517
Cs 1b 0.428 0.500 0.315
Cs 1a 0.437 0.000 0.292
Cs 1b 0.934 0.500 0.307
Cs 1a 0.884 0.000 0.310
Cs 1b 0.671 0.500 0.003
Cs 1a 0.673 0.000 0.040
Cs 1b 0.178 0.500 0.011
Cs 1a 0.174 0.000 0.040
Cs 1b 0.100 0.500 0.797
Cs 1a 0.055 0.000 0.807
Cs 1b 0.541 0.500 0.799
Cs 1a 0.603 0.000 0.807
Cs 1b 0.825 0.500 0.513
Cs 1a 0.833 0.000 0.552
Cs 1b 0.328 0.500 0.544
Cs 1a 0.326 0.000 0.502
Cs 1a 0.431 0.000 0.010
Cs 1b 0.431 0.500 0.015
Cs 1a 0.075 0.000 0.482
Cs 1b 0.066 0.500 0.525
Re 2c 0.308 0.149 0.739
Re 2c 0.686 0.351 0.239
Re 2c 0.192 0.350 0.243
Re 2c 0.812 0.351 0.749
S 2c 0.564 0.717 0.175
S 2c 0.292 0.774 0.873
S 2c 0.934 0.712 0.685
S 2c 0.209 0.713 0.378
S 2c 0.698 0.269 0.373
S 2c 0.432 0.210 0.679
S 2c 0.799 0.283 0.161
S 2c 0.304 0.277 0.163
S 2c 0.802 0.259 0.881
S 2c 0.069 0.275 0.183
S 2c 0.699 0.284 0.668
S 2c 0.196 0.215 0.656
F 2c 0.453 0.241 0.445
F 2c 0.055 0.242 0.948
F 2c 0.550 0.757 0.942
F 2c 0.943 0.757 0.447
Cs has 6 or 8 S/F at 2.85–4.11 Å (uncounted ones from 4.20); Re has 3 S at 2.19–2.21 Å; Re–Re contacts of 2.34–2.36 Å.
Volume 29.82 Å³/atom. Energy +9.9 meV/atom.

S24, with 32 atoms in the cell that was calculated:
Pmc21; a 7.824, b 8.391, c 15.194, α 90.0, β 90.0, γ 90.0
Cs 2a 0.000 0.285 0.282
Cs 2b 0.500 0.254 0.264
Cs 2a 0.000 0.198 0.024
Cs 2b 0.500 0.138 0.032
Cs 2a 0.000 0.804 0.155
Cs 2b 0.500 0.807 0.211
Re 4c 0.650 0.573 0.984
S 4c 0.278 0.486 0.115
S 4c 0.270 0.179 0.460
S 4c 0.721 0.592 0.378
F 4c 0.241 0.065 0.173
Cs has 6 or 8 S/F at 2.90–3.93 Å; Re has 3 S at 2.20 Å; Re–Re contacts of 2.35 Å.
Volume 31.17 Å³/atom. Energy +10.0 meV/atom.

S25, with 32 atoms in the cell that was calculated:
P1; a 7.649, b 8.622, c 16.508, α 99.0, β 97.8, γ 108.7
Cs 0.048 0.127 0.710
Cs 0.246 0.503 0.903
Cs 0.687 0.841 0.815
Cs 0.171 0.626 0.649
Cs 0.582 0.285 0.818
Cs 0.400 0.285 0.523
Cs 0.613 0.118 0.216
Cs 0.803 0.499 0.400
Cs 0.203 0.890 0.322
Cs 0.257 0.422 0.259
Cs 0.705 0.635 0.146
Cs 0.913 0.292 0.035
Re 0.591 0.817 0.549
Re 0.331 0.982 0.978
Re 0.118 0.833 0.051
Re 0.804 0.960 0.474
S 0.054 0.898 0.513
S 0.742 0.681 0.615
S 0.857 0.227 0.522
S 0.201 0.889 0.844
S 0.543 0.011 0.637
S 0.879 0.654 0.956
S 0.573 0.906 0.011
S 0.272 0.702 0.119
S 0.391 0.251 0.031
S 0.672 0.844 0.340
S 0.056 0.020 0.138
S 0.341 0.646 0.457
F 0.349 0.451 0.747
F 0.904 0.210 0.857
F 0.886 0.443 0.233
F 0.432 0.236 0.346
Cs has 5 to 8 S/F at 2.76–4.01 Å (uncounted ones from 3.76); Re has 3 S at 2.18–2.22 Å; Re–Re contacts of 2.34 Å.
Volume 31.19 Å³/atom. Energy +10.0 meV/atom.

S26, with 64 atoms in the cell that was calculated:
Pc; a 15.672, b 7.736, c 15.789, α 90.0, β 90.2, γ 90.0
Cs 2a 0.979 0.242 0.126
Cs 2a 0.215 0.909 0.377
Cs 2a 0.789 0.483 0.373
Cs 2a 0.486 0.500 0.376
Cs 2a 0.785 0.595 0.124
Cs 2a 0.514 0.000 0.124
Cs 2a 0.020 0.258 0.374
Cs 2a 0.991 0.751 0.377
Cs 2a 0.469 0.001 0.375
Cs 2a 0.211 0.019 0.127
Cs 2a 0.010 0.748 0.123
Cs 2a 0.531 0.500 0.125
Re 2a 0.707 0.998 0.301
Re 2a 0.290 0.498 0.051
Re 2a 0.709 0.002 0.449
Re 2a 0.293 0.502 0.199
S 2a 0.646 0.760 0.487
S 2a 0.633 0.232 0.482
S 2a 0.844 0.030 0.483
S 2a 0.364 0.740 0.231
S 2a 0.364 0.267 0.234
S 2a 0.159 0.504 0.236
S 2a 0.354 0.741 0.013
S 2a 0.367 0.268 0.018
S 2a 0.156 0.468 0.017
S 2a 0.636 0.760 0.269
S 2a 0.637 0.233 0.265
S 2a 0.841 0.994 0.264
F 2a 0.079 0.991 0.255
F 2a 0.078 0.995 0.497
F 2a 0.922 0.509 0.245
F 2a 0.922 0.505 0.003
Cs has 6 to 8 S/F at 2.91–4.08 Å (uncounted ones from 4.12); Re has 3 S at 2.18–2.21 Å; Re–Re contacts of 2.35 Å.
Volume 29.91 Å³/atom. Energy +10.2 meV/atom.

S27, with 16 atoms in the cell that was calculated:
C2/m; a 13.400, b 10.734, c 7.792, α 90.0, β 113.6, γ 90.0
Cs 8j 0.897 0.321 0.686
Cs 4i 0.180 0.500 0.871
Re 4i 0.407 0.500 0.419
S 8j 0.860 0.828 0.249
S 4i 0.661 0.500 0.366
F 2d 0.000 0.500 0.500
F 2b 0.000 0.500 0.000
Cs has 7 S/F at 2.93–3.69 Å; Re has 3 S at 2.20–2.21 Å; Re–Re contacts of 2.30 Å.
Volume 32.09 Å³/atom. Energy +10.2 meV/atom.

S28, with 32 atoms in the cell that was calculated:
Pm; a 11.321, b 8.405, c 11.665, α 90.0, β 109.7, γ 90.0
Cs 2c 0.894 0.248 0.342
Cs 1a 0.061 0.000 0.677
Cs 1b 0.209 0.500 0.725
Cs 1b 0.627 0.500 0.483
Cs 1a 0.283 0.000 0.492
Cs 1a 0.647 0.000 0.557
Cs 1b 0.266 0.500 0.426
Cs 1a 0.936 0.000 0.958
Cs 1a 0.507 0.000 0.936
Cs 1b 0.518 0.500 0.097
Cs 1b 0.035 0.500 0.001
Re 2c 0.281 0.139 0.155
Re 2c 0.689 0.639 0.815
S 2c 0.251 0.789 0.965
S 2c 0.744 0.295 0.008
S 2c 0.497 0.709 0.701
S 2c 0.462 0.797 0.289
S 2c 0.123 0.799 0.215
S 2c 0.835 0.702 0.737
F 1a 0.846 0.000 0.474
F 2c 0.139 0.260 0.541
F 1b 0.733 0.500 0.312
Cs has 5 to 8 S/F at 2.67–4.01 Å (uncounted ones from 3.77); Re has 3 S at 2.19–2.21 Å; Re–Re contacts of 2.34 Å.
Volume 32.65 Å³/atom. Energy +10.3 meV/atom.

S29, with 64 atoms in the cell that was calculated:
P1; a 8.117, b 8.693, c 29.533, α 96.6, β 95.7, γ 100.6
Cs 0.247 0.031 0.417
Cs 0.280 0.639 0.464
Cs 0.708 0.929 0.426
Cs 0.120 0.797 0.290
Cs 0.593 0.742 0.300
Cs 0.231 0.423 0.338
Cs 0.446 0.170 0.199
Cs 0.550 0.784 0.789
Cs 0.747 0.737 0.000
Cs 0.909 0.113 0.195
Cs 0.362 0.951 0.078
Cs 0.797 0.504 0.154
Cs 0.259 0.228 0.988
Cs 0.204 0.736 0.952
Cs 0.806 0.203 0.039
Cs 0.084 0.851 0.792
Cs 0.604 0.010 0.906
Cs 0.188 0.457 0.832
Cs 0.255 0.048 0.557
Cs 0.752 0.289 0.525
Cs 0.723 0.906 0.570
Cs 0.871 0.155 0.698
Cs 0.407 0.221 0.687
Cs 0.772 0.535 0.650
Re 0.253 0.509 0.102
Re 0.305 0.662 0.174
Re 0.795 0.408 0.392
Re 0.732 0.251 0.320
Re 0.206 0.548 0.597
Re 0.269 0.712 0.667
Re 0.740 0.453 0.887
Re 0.688 0.301 0.814
S 0.905 0.083 0.323
S 0.791 0.417 0.270
S 0.466 0.132 0.317
S 0.981 0.302 0.429
S 0.556 0.389 0.422
S 0.909 0.645 0.377
S 0.129 0.826 0.170
S 0.247 0.490 0.222
S 0.568 0.789 0.181
S 0.049 0.594 0.064
S 0.490 0.554 0.071
S 0.169 0.265 0.115
S 0.859 0.133 0.819
S 0.754 0.471 0.766
S 0.424 0.177 0.807
S 0.935 0.357 0.925
S 0.499 0.416 0.916
S 0.833 0.698 0.875
S 0.097 0.881 0.662
S 0.202 0.549 0.718
S 0.537 0.825 0.673
S 0.028 0.655 0.557
S 0.443 0.538 0.567
S 0.083 0.322 0.616
F 0.505 0.978 0.994
F 0.935 0.023 0.505
F 0.669 0.173 0.126
F 0.359 0.758 0.368
F 0.473 0.966 0.491
F 0.035 0.966 0.002
F 0.640 0.198 0.621
F 0.320 0.785 0.860
Cs has 5 to 8 S/F at 2.74–4.11 Å (uncounted ones from 3.43); Re has 3 S at 2.18–2.21 Å; Re–Re contacts of 2.34 Å.
Volume 31.55 Å³/atom. Energy +10.3 meV/atom.

S30, with 48 atoms in the cell that was calculated:
Cm; a 45.316, b 7.844, c 8.292, α 90.0, β 93.9, γ 90.0
Cs 2a 0.284 0.000 0.834
Cs 2a 0.242 0.500 0.325
Cs 2a 0.202 0.000 0.648
Cs 2a 0.273 0.500 0.800
Cs 2a 0.190 0.500 0.699
Cs 2a 0.261 0.000 0.341
Cs 2a 0.106 0.000 0.204
Cs 2a 0.064 0.500 0.643
Cs 2a 0.030 0.000 0.311
Cs 2a 0.114 0.500 0.189
Cs 2a 0.029 0.500 0.222
Cs 2a 0.092 0.000 0.653
Cs 2a 0.445 0.000 0.371
Cs 2a 0.422 0.500 0.798
Cs 2a 0.363 0.500 0.450
Cs 2a 0.444 0.500 0.363
Cs 2a 0.360 0.000 0.406
Cs 2a 0.414 0.000 0.819
Re 4b 0.181 0.850 0.079
Re 4b 0.009 0.850 0.860
Re 4b 0.348 0.350 0.013
S 4b 0.311 0.283 0.162
S 4b 0.225 0.780 0.006
S 4b 0.341 0.271 0.760
S 4b 0.172 0.229 0.326
S 4b 0.054 0.785 0.949
S 4b 0.146 0.781 0.898
S 4b 0.497 0.270 0.609
S 4b 0.392 0.276 0.122
S 4b 0.476 0.722 0.035
F 4b 0.247 0.246 0.586
F 4b 0.076 0.741 0.389
F 4b 0.410 0.763 0.539
Cs has 6 or 8 S/F at 2.85–4.08 Å (uncounted ones from 4.18); Re has 3 S at 2.19–2.20 Å; Re–Re contacts of 2.35–2.36 Å.
Volume 30.63 Å³/atom. Energy +10.3 meV/atom.

S31, with 16 atoms in the cell that was calculated:
Cm; a 8.396, b 15.746, c 7.821, α 90.0, β 101.3, γ 90.0
Cs 4b 0.695 0.754 0.277
Cs 2a 0.714 0.000 0.385
Cs 2a 0.132 0.000 0.278
Cs 4b 0.594 0.684 0.746
Re 4b 0.550 0.926 0.862
S 4b 0.942 0.613 0.592
S 4b 0.904 0.608 0.056
S 4b 0.805 0.891 0.952
F 4b 0.961 0.862 0.408
Cs has 5 to 8 S/F at 2.75–4.00 Å (uncounted ones from 3.91); Re has 3 S at 2.18–2.21 Å; Re–Re contacts of 2.33 Å.
Volume 31.68 Å³/atom. Energy +10.8 meV/atom.

S32, with 32 atoms in the cell that was calculated:
P21/m; a 7.701, b 7.883, c 15.628, α 90.0, β 90.1, γ 90.0
Cs 2e 0.003 0.250 0.008
Cs 2e 0.269 0.750 0.778
Cs 2e 0.750 0.750 0.211
Cs 2e 0.752 0.750 0.514
Cs 2e 0.506 0.750 0.995
Cs 2e 0.249 0.750 0.527
Re 4f 0.251 0.601 0.290
S 4f 0.487 0.968 0.362
S 4f 0.011 0.969 0.359
S 4f 0.255 0.967 0.155
F 4f 0.251 0.510 0.920
Cs has 6 or 8 S/F at 2.90–3.76 Å; Re has 3 S at 2.18–2.21 Å; Re–Re contacts of 2.35 Å.
Volume 29.65 Å³/atom. Energy +10.8 meV/atom.

S33, with 32 atoms in the cell that was calculated:
Pmn21; a 7.856, b 7.754, c 15.542, α 90.0, β 90.0, γ 90.0
Cs 2a 0.500 0.125 0.251
Cs 2a 0.000 0.111 0.263
Cs 2a 0.500 0.925 0.029
Cs 2a 0.000 0.876 0.044
Cs 2a 0.500 0.628 0.226
Cs 2a 0.000 0.629 0.267
Re 4b 0.150 0.379 0.972
S 4b 0.782 0.366 0.109
S 4b 0.274 0.385 0.402
S 4b 0.715 0.854 0.399
F 4b 0.747 0.887 0.176
Cs has 6 or 8 S/F at 2.87–3.78 Å; Re has 3 S at 2.19–2.21 Å; Re–Re contacts of 2.35 Å.
Volume 29.59 Å³/atom. Energy +10.9 meV/atom.

S34, with 32 atoms in the cell that was calculated:
Ama2; a 7.926, b 31.306, c 7.646, α 90.0, β 90.0, γ 90.0
Cs 4b 0.250 0.262 0.056
Cs 4b 0.750 0.140 0.210
Cs 4b 0.750 0.353 0.759
Cs 4b 0.750 0.014 0.764
Cs 4b 0.250 0.494 0.780
Cs 4b 0.750 0.255 0.049
Re 8c 0.602 0.395 0.285
S 8c 0.965 0.434 0.514
S 8c 0.969 0.425 0.033
S 8c 0.967 0.328 0.323
F 8c 0.510 0.211 0.288
Cs has 8 S/F at 2.90–3.90 Å; Re has 3 S at 2.18–2.22 Å; Re–Re contacts of 2.35 Å.
Volume 29.64 Å³/atom. Energy +11.0 meV/atom.

The lowest state's formation energy from the elements is -1.416 eV per atom. It lies at +61.2 meV/atom against the lowest mixture of the competing phases that were tried. At 0 K in this potential, Cs3ReS3F is unstable against decomposition into CsF, Cs5Re3S7, Cs2Re3S6 and CsS. In this potential, at 100, 200 and 300 K Cs3ReS3F is unstable, and would split into Cs2Re3S6, Cs5Re3S7, CsF and CsS; at 450, 600, 750 and 900 K it is unstable, and would split into Cs4Re6S13, Cs5Re3S7, CsF and CsS.
